# Isotope shifts of the vibrations: Yb2Os3S8O24, polymorph S10

The nominal charges in Yb2Os3S8O24 are Yb +2, Os +4, S +4 and O -2.

The modes are from r²SCAN+rVV10 with a Hubbard U of 3.67 eV on Os and 10.47 eV on Yb, in our DFT code. The log of the vibrations tells of the spins and the U.

Changing an isotope changes the masses and leaves the force constants alone, so the shifts show which atoms each line belongs to. The dynamical matrix was built again from the force constants that were calculated for the vibrations at Γ, with each of the elements below in turn given another mass, and modes were paired by the overlap of their eigenvectors. A star marks a pair whose squared overlap is under 0.7, where the new mass mixes neighbouring modes and the shift means little. The masses are physical constants.

| Element | Usual mass (amu) | Substituted mass (amu) |
| --- | --- | --- |
| O | 15.999 | 17.999 |
| S | 32.060 | 33.968 |

| cm⁻¹ | Symmetry | O's share (%), and shift with ¹⁸O (cm⁻¹) | S's share (%), and shift with ³⁴S (cm⁻¹) |
| --- | --- | --- | --- |
| 61.3 | A | 36, -1.37 | 8, -0.14 |
| 70.7 | A | 25, -1.17 | 17, -0.36 |
| 73.5 | A | 28, -1.24 | 13, -0.28 |
| 80.1 | A | 39, -1.91 | 12, -0.29 |
| 83.4 | A | 30, -1.51 | 17, -0.42 |
| 91.7 | A | 44, -2.45 | 14, -0.38 |
| 93.7 | A | 36, -2.03 | 14, -0.38 |
| 100.7 | A | 27, -1.94 | 13, -0.40 |
| 101.9 | A | 31, -1.76 | 10, -0.31 |
| 104.5 | A | 38, -2.43 | 14, -0.43 |
| 107.2 | A | 52, -3.33 | 12, -0.37 |
| 114.4 | A | 40, -2.77 | 7, -0.23 |
| 121.0 | A | 46, -3.33 | 21, -0.74 |
| 125.1 | A | 35, -2.51 | 19, -0.73 |
| 131.0 | A | 62, -4.92 | 12, -0.49 |
| 135.8 | A | 52, -3.90 | 15, -0.61 |
| 141.2 | A | 64, -5.54 | 28, -1.23 |
| 145.6 | A | 61, -5.46 | 20, -0.93 |
| 146.5 | A | 56, -4.67 | 20, -0.76 |
| 151.5 | A | 57, -5.90 | 23, -1.05 |
| 153.3 | A | 65, -4.68* | 23, -0.90 |
| 164.0 | A | 62, -6.10 | 16, -0.77 |
| 171.0 | A | 66, -6.47 | 9, -0.48 |
| 172.3 | A | 62, -6.39 | 19, -0.95 |
| 177.5 | A | 64, -6.52 | 17, -1.03 |
| 178.2 | A | 49, -4.79 | 17, -0.80 |
| 186.3 | A | 54, -6.00 | 26, -1.49 |
| 197.1 | A | 61, -6.40* | 22, -1.29 |
| 197.7 | A | 69, -8.40* | 20, -1.15 |
| 204.7 | A | 62, -6.92 | 21, -1.07 |
| 214.5 | A | 70, -8.73 | 20, -1.28 |
| 216.6 | A | 68, -8.51 | 17, -1.09 |
| 222.7 | A | 59, -7.62 | 27, -1.76 |
| 231.5 | A | 72, -9.73 | 19, -1.63 |
| 232.7 | A | 60, -8.45 | 27, -1.62 |
| 237.6 | A | 64, -8.77 | 20, -1.49 |
| 243.6 | A | 77, -10.82 | 15, -1.12 |
| 247.6 | A | 41, -7.58* | 43, -2.97 |
| 253.5 | A | 66, -8.42* | 21, -1.42 |
| 259.4 | A | 82, -12.03 | 10, -0.73 |
| 264.2 | A | 72, -10.90 | 20, -1.56 |
| 270.0 | A | 53, -8.41 | 32, -2.65 |
| 277.6 | A | 72, -11.88 | 18, -1.80 |
| 283.1 | A | 33, -5.48* | 52, -3.77 |
| 286.8 | A | 74, -12.41 | 14, -1.05 |
| 292.0 | A | 79, -13.03 | 13, -1.08 |
| 304.7 | A | 81, -13.94 | 12, -1.04 |
| 311.5 | A | 80, -14.06 | 9, -0.84 |
| 313.2 | A | 77, -13.59 | 17, -1.48 |
| 317.3 | A | 71, -12.14 | 22, -1.94 |
| 325.5 | A | 79, -14.86 | 14, -1.30 |
| 337.7 | A | 81, -15.78 | 13, -1.25 |
| 347.9 | A | 78, -15.64 | 17, -1.72 |
| 393.6 | A | 51, -19.04* | 43, -6.80 |
| 400.9 | A | 65, -4.43* | 30, -1.98 |
| 412.0 | A | 87, -26.04* | 12, -1.13 |
| 426.3 | A | 93, -20.98 | 6, -0.60 |
| 433.5 | A | 75, -20.03 | 15, -4.76* |
| 442.2 | A | 29, 0.91* | 65, -6.11* |
| 446.7 | A | 81, -24.67 | 18, -1.19 |
| 464.6 | A | 92, -26.56* | 7, -0.92 |
| 491.5 | A | 94, -26.57 | 5, -0.72 |
| 492.4 | A | 95, -26.91 | 4, -0.62 |
| 496.4 | A | 94, -26.82 | 5, -0.67 |
| 505.4 | A | 95, -27.39 | 3, -0.47 |
| 514.9 | A | 90, -26.63 | 9, -1.41 |
| 532.0 | A | 81, -24.88 | 18, -2.79 |
| 575.4 | A | 74, -24.78 | 25, -4.16 |
| 588.1 | A | 81, -28.17 | 19, -3.61 |
| 590.7 | A | 71, -24.26* | 28, -4.63 |
| 592.2 | A | 76, -26.16* | 24, -4.01 |
| 597.7 | A | 73, -25.62 | 26, -4.47 |
| 599.6 | A | 76, -25.89 | 24, -3.99 |
| 608.3 | A | 80, -28.67 | 19, -3.53 |
| 609.4 | A | 81, -27.93 | 18, -3.15 |
| 621.4 | A | 75, -27.01 | 25, -4.54 |
| 624.1 | A | 74, -26.78 | 26, -4.71 |
| 634.9 | A | 75, -28.33 | 24, -5.49* |
| 638.2 | A | 59, -21.19 | 40, -6.15* |
| 652.5 | A | 77, -29.03 | 21, -4.06 |
| 663.4 | A | 73, -28.29 | 25, -4.87 |
| 667.1 | A | 76, -29.47 | 23, -4.56 |
| 675.0 | A | 76, -29.69 | 24, -4.66 |
| 681.0 | A | 77, -30.24 | 22, -4.31 |
| 809.0 | A | 94, -43.32 | 2, -0.49 |
| 901.4 | A | 71, -36.38 | 29, -7.40 |
| 933.7 | A | 72, -38.19 | 28, -7.34 |
| 941.7 | A | 77, -42.23 | 23, -6.45 |
| 974.3 | A | 73, -41.65 | 27, -7.48 |
| 998.8 | A | 92, -53.40 | 8, -2.48 |
| 1011.4 | A | 71, -40.52 | 29, -7.98 |
| 1025.2 | A | 66, -32.29* | 34, -10.46 |
| 1032.6 | A | 81, -55.88* | 19, -5.34 |
| 1034.8 | A | 86, -47.73* | 14, -3.38 |
| 1061.0 | A | 86, -51.61 | 14, -4.67 |
| 1065.1 | A | 80, -47.84 | 19, -5.56 |
| 1081.3 | A | 66, -38.83 | 33, -9.58 |
| 1108.2 | A | 58, -36.27 | 42, -12.98 |
| 1112.0 | A | 62, -38.28 | 38, -11.75* |
| 1112.7 | A | 60, -36.95 | 40, -11.99* |
| 1124.1 | A | 60, -37.43 | 40, -12.68 |
| 1131.0 | A | 59, -36.68 | 41, -12.94 |
| 1148.6 | A | 57, -37.09 | 43, -13.76 |
| 1155.3 | A | 58, -37.16 | 42, -13.53 |
| 1172.4 | A | 59, -38.45 | 41, -13.56 |
| 1184.8 | A | 60, -39.50 | 40, -13.23 |
| 1245.4 | A | 59, -41.30 | 41, -14.26 |
| 1269.5 | A | 57, -40.81 | 43, -15.21 |

For a small change of mass, or a mode that the element dominates, and unless the mode mixes with a near one of its own symmetry, a shift is close to ω[√(1 − s(1 − m/m′)) − 1], where m and m′ are the two masses and s is the element's share of the kinetic energy. That is exact for a diatomic molecule, and for any mode to first order in the change of mass. For the mode at 999 cm⁻¹ (A) with ¹⁸O that is 998.8 × [√(1 − 0.922 × 0.1111) − 1] = -52.53 cm⁻¹, against -53.40 from the whole matrix. The shifts are harmonic, and leave out the change of volume and the disorder of a mixture of isotopes.

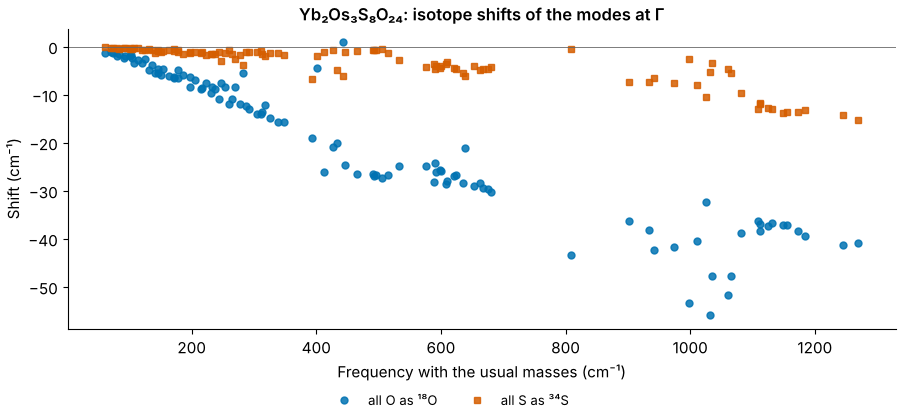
How far each real mode at Γ of polymorph S10 of Yb2Os3S8O24 moves when all atoms of one element are given another isotope's mass.
